# Polymorphs under pressure: Si3Sn2Se9O, polymorph F2

DFT here is VASP in r²SCAN+rVV10.

The nominal charges in Si3Sn2Se9O are Si +4, Sn +4, Se -2 and O -2.

## The polymorphs of Si3Sn2Se9O under pressure

Pressure favours the denser polymorph, since its free energy rises at a rate equal to its volume. All are counted from F2, which has the lowest free energy at 300 K among those calculated in DFT, though it need not have the lowest static energy. To first order, one that lies ΔF above it and differs in volume by ΔV overtakes it at P = −ΔF/ΔV, where one GPa times one Å³ is 6.2415 meV. The static energy ΔE gives a second estimate, without vibrations or the orderings' entropy.

No new runs are needed for this. A static energy is that of the polymorph's lowest state, as it was relaxed for the ranking in r²SCAN+rVV10, with no spin–orbit coupling, and a volume is the mean over its states by their shares at 300 K. The free energies are those of the polymorphs' ranking, which adds the learned potential's harmonic vibrations and the orderings' entropy to DFT's energies. A relaxation settles a volume only roughly, so a ΔV within a chosen 0.5%, here 0.134 Å³/atom, is taken to leave the crossing unresolved.

| polymorph | volume (Å³/atom) | ΔV (Å³/atom) | ΔF at 300 K (meV/atom) | static ΔE (meV/atom) | crossing at 300 K (GPa) | static crossing (GPa) |
| --- | --- | --- | --- | --- | --- | --- |
| F2 | 26.833 | 0.000 | 0.00 | 0.00 | — | — |
| F1 | 27.375 | +0.542 | +5.08 | +5.70 | none | none |
| F1-12 | 27.260 | +0.427 | +7.73 | +6.72 | none | none |
| F1-6 | 27.397 | +0.564 | +8.09 | +7.08 | none | none |
| F1-17 | 27.620 | +0.787 | +8.82 | +7.81 | none | none |
| F3 | 26.736 | -0.097 | +12.58 | +10.20 | unresolved | unresolved |
| S402 | 27.319 | +0.486 | +17.95 | +17.28 | none | none |
| S405 | 27.819 | +0.986 | +18.47 | +17.46 | none | none |
| S527 | 26.361 | -0.472 | +23.99 | +20.61 | above 4.7 | above 4.7 |
| S929 | 26.525 | -0.308 | +24.78 | +24.03 | above 4.7 | above 4.7 |

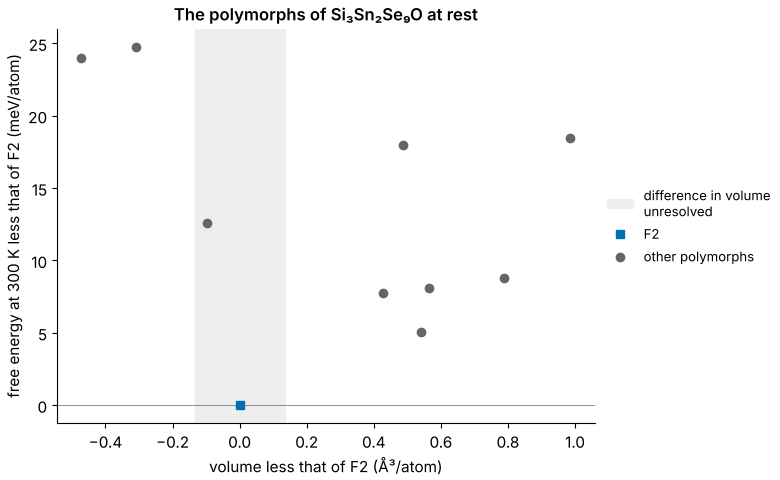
Each polymorph's free energy at 300 K against its static volume, both counted from those of F2. Pressure favours the points to the left.

First order neglects that two polymorphs may compress differently, so it holds only at a pressure that is small beside the bulk modulus. That of F2 is 23.7 GPa, and the order is followed to a fifth of it, 4.7 GPa. No polymorph that is more than 0.5% denser overtakes F2 at 300 K up to 4.7 GPa.

### How far to trust it

The thermal terms are the learned potential's and harmonic, which is poor for a polymorph with soft modes, and nothing here measures their error. The volumes are static ones at rest, so thermal expansion is left out. Only polymorphs that were calculated in DFT are compared, so a denser one that is high at rest would be missed, and so would decomposition into other compounds.
